# Native point defects: GeRh8Au3, polymorph F2-3

GeRh8Au3 is treated as an alloy, with no charges.

## The set-up

The host is state F2-3. Its space group is Pm, with 48 atoms in its smallest cell.

Each defect is put in a supercell of 96 atoms, whose edges are 5.44, 5.44 and 47.31 Å and whose angles are 90.0°, 90.0° and 90.0°. A defect lies 5.44 Å from its nearest image. The supercell's vectors are the rows (1, −1, 0), (1, 1, 0) and (0, 0, 1) in the small cell's. The cell is held at the perfect crystal's size and shape, as suits a dilute defect, and all the atoms move, with no symmetry imposed.

The energies are from VASP in r²SCAN+rVV10, with plane waves to 330 eV and lighter PAW datasets than the crystal's own relaxation had, as is usual for supercells. The supercell's k-mesh is 4×4×1, with a Gaussian smearing of 0.1 eV. The atoms are relaxed on it. A mesh with one more point along each axis then gives the energies that are used, and the difference measures their error. VASP's output for the small cell, with these settings, ended as follows.

```
       N       E                     dE             d eps       ncg     rms          rms(c)
...
DAV:  23    -0.142994600397E+04    0.81553E-03   -0.76717E-03 23469   0.229E-01    0.706E-01
DAV:  24    -0.142994503401E+04    0.96995E-03   -0.26739E-03 23685   0.164E-01    0.523E-01
DAV:  25    -0.142994367830E+04    0.13557E-02   -0.44628E-03 23535   0.202E-01    0.256E-01
DAV:  26    -0.142994315018E+04    0.52812E-03   -0.18717E-03 23343   0.132E-01    0.126E-01
DAV:  27    -0.142994309149E+04    0.58683E-04   -0.21361E-04 23568   0.507E-02    0.978E-02
DAV:  28    -0.142994304041E+04    0.51084E-04   -0.14774E-04 22956   0.456E-02    0.726E-02
DAV:  29    -0.142994299084E+04    0.49566E-04   -0.84636E-05 17457   0.275E-02    0.542E-02
DAV:  30    -0.142994299215E+04   -0.13085E-05   -0.34763E-05 12993   0.187E-02
   1 F= -.14299430E+04 E0= -.14298490E+04  d E =-.187975E+00

  free  energy   TOTEN  =     -1429.94299215 eV
  energy  without entropy=    -1429.75501710  energy(sigma->0) =    -1429.84900463
```

The perfect supercell's runs took 329 min of wall time on 16 CPU cores. VASP's last iterations for it, and its energy in eV, were these.

```
       N       E                     dE             d eps       ncg     rms          rms(c)
...
DAV:  15    -0.285945162533E+04    0.26506E-02   -0.17422E-02 12392   0.319E-01    0.119E+00
DAV:  16    -0.285945028607E+04    0.13393E-02   -0.66064E-03 12616   0.213E-01    0.110E+00
DAV:  17    -0.285944672801E+04    0.35581E-02   -0.87499E-03 12472   0.238E-01    0.762E-01
DAV:  18    -0.285944369266E+04    0.30354E-02   -0.85726E-03 12488   0.241E-01    0.398E-01
DAV:  19    -0.285944306468E+04    0.62798E-03   -0.30559E-03 12160   0.131E-01    0.174E-01
DAV:  20    -0.285944302920E+04    0.35486E-04   -0.65820E-04  7680   0.626E-02
   1 F= -.28594430E+04 E0= -.28592148E+04  d E =-.456448E+00

  free  energy   TOTEN  =     -2859.44302920 eV
  energy  without entropy=    -2858.98658125  energy(sigma->0) =    -2859.21480522
```

With the second sampling of k, which measures the error of the first, it gave this.

```
   1 F= -.28599836E+04 E0= -.28597572E+04  d E =-.452734E+00
```

With these settings the largest force in the small cell was 0.044 eV/Å, so its atoms were relaxed again, which left 0.094 eV/Å on a 9×9×1 mesh. All the work on the small cell took 57 min of wall time on 60 CPU cores. The perfect supercell's energy is −2859.2148 eV, or −29.7835 eV per atom, against −1429.8490/48 = −29.7885 from the small cell on that mesh. On the denser mesh the supercell's is −2859.7572 eV, which is the one that the defects are compared with. The runs have no spin.

A defect's formation energy is

E_f = E_defect − E_perfect − Σ n_i μ_i,

where n_i atoms of element i are added from a reservoir at the chemical potential μ_i. With no gap to speak of in these runs, the electrons screen any charge, so only neutral cells are needed.

## The chemical potentials

The potentials must add up to the crystal's energy, and mustn't be so high that another phase would grow instead. From the competing phases that the structure search had relaxed in its learned potential, those that bound this region were picked, with the pure elements, and calculated with the supercells' settings. Each takes the form that that potential puts lowest at 0 K, or a nearly equal one, so molecular elements are solids or lone molecules with no thermal energy. A phase whose cell had already been relaxed in DFT, for the crystal's stability, keeps that cell, and only its atoms move.

VASP's last line for each phase is this, with the cell that it's for.

```
Ge4Rh8          1 F= -.25276476E+03 E0= -.25274174E+03  d E =-.460472E-01
Au1             1 F= -.50386404E+02 E0= -.50385856E+02  d E =-.109578E-02
Ge2             1 F= -.27568360E+02 E0= -.27568359E+02  d E =-.189328E-05
Rh1             1 F= -.23991649E+02 E0= -.23988575E+02  d E =-.614640E-02
```

A phase's energy is its E0 over its atoms, and its formation energy is that less the pure elements' in the same proportions. For the crystal that is −29.7885 − (0.0833 × (−13.7842) + 0.6667 × (−23.9886) + 0.2500 × (−50.3859)) = −0.051 eV per atom.

| Phase | Space group | Energy (eV/atom) | Formation energy (eV/atom) | In the learned potential | Source | Wall time |
|---|---|---|---|---|---|---|
| GeRh₂ | Pnma | −21.0618 | −0.475 | −0.528 | DFT | 1 min on 16 CPU cores, with the cell held |
| Au | Fm-3m | −50.3859 | 0.000 | 0.000 | DFT | 22 s on 16 CPU cores, with the cell held |
| Ge | Fd-3m | −13.7842 | 0.000 | 0.000 | DFT | 2 min on 16 CPU cores, with the cell's relaxation |
| Rh | Fm-3m | −23.9886 | 0.000 | 0.000 | DFT | 19 s on 16 CPU cores, with the cell held |
| GeRh₈Au₃ | Pm | −29.7885 | −0.051 |  | DFT |  |

With these settings the crystal lies 68 meV per atom above a mixture of GeRh₂, Au and Rh, so no chemical potentials make it stable. A choice has to be made, and the one made here is to raise every other phase by those 68 meV per atom. The crystal then just touches that mixture, and the potentials can move only as far as the mixture's own can. This describes a metastable crystal that is kept from splitting, and a potential can exceed its pure element's by that much.

Writing Δμ for a potential less the pure element's, the crystal requires 0.0833 Δμ(Ge) + 0.6667 Δμ(Rh) + 0.2500 Δμ(Au) = −0.051 eV. The region's corners are these, in eV.

| Δμ(Ge) | Δμ(Rh) | Δμ(Au) | Phases that it touches |
|---|---|---|---|
| −1.36 | 0.07 | 0.07 | GeRh₂, Au, Rh |

So the neighbouring phases leave the potentials no room, and there is only one condition, fixed by those rival phases.

## Choosing each defect's site

The small cell has 48 distinct sites. Its vectors are (3.845, 0.000, 0.000), (0.000, 3.846, 0.000) and (−0.047, −0.007, 47.308) Å.

| Site | Fractional coordinates | In the small cell | Nearest atom (Å) |
|---|---|---|---|
| Ge1 | 0.839 0.175 0.236 | 1 |  |
| Ge2 | 0.841 0.175 0.310 | 1 |  |
| Ge3 | 0.851 0.177 0.862 | 1 |  |
| Ge4 | 0.343 0.676 0.389 | 1 |  |
| Rh1 | 0.343 0.176 0.427 | 1 |  |
| Rh2 | 0.342 0.176 0.349 | 1 |  |
| Rh3 | 0.844 0.176 0.467 | 1 |  |
| Rh4 | 0.340 0.175 0.271 | 1 |  |
| Rh5 | 0.842 0.176 0.388 | 1 |  |
| Rh6 | 0.845 0.177 0.546 | 1 |  |
| Rh7 | 0.348 0.177 0.665 | 1 |  |
| Rh8 | 0.849 0.177 0.783 | 1 |  |
| Rh9 | 0.351 0.177 0.900 | 1 |  |
| Rh10 | 0.346 0.177 0.586 | 1 |  |
| Rh11 | 0.848 0.177 0.704 | 1 |  |
| Rh12 | 0.350 0.177 0.823 | 1 |  |
| Rh13 | 0.847 0.177 0.625 | 1 |  |
| Rh14 | 0.349 0.177 0.744 | 1 |  |
| Rh15 | 0.345 0.176 0.506 | 1 |  |
| Rh16 | 0.341 0.675 0.311 | 1 |  |
| Rh17 | 0.843 0.676 0.427 | 1 |  |
| Rh18 | 0.340 0.675 0.229 | 1 |  |
| Rh19 | 0.842 0.676 0.349 | 1 |  |
| Rh20 | 0.344 0.676 0.468 | 1 |  |
| Rh21 | 0.840 0.675 0.271 | 1 |  |
| Rh22 | 0.345 0.677 0.546 | 1 |  |
| Rh23 | 0.848 0.677 0.665 | 1 |  |
| Rh24 | 0.349 0.677 0.783 | 1 |  |
| Rh25 | 0.851 0.677 0.900 | 1 |  |
| Rh26 | 0.846 0.677 0.586 | 1 |  |
| Rh27 | 0.348 0.677 0.704 | 1 |  |
| Rh28 | 0.850 0.677 0.823 | 1 |  |
| Rh29 | 0.347 0.677 0.625 | 1 |  |
| Rh30 | 0.849 0.677 0.744 | 1 |  |
| Rh31 | 0.350 0.677 0.862 | 1 |  |
| Rh32 | 0.845 0.676 0.506 | 1 |  |
| Au1 | 0.347 0.675 0.041 | 1 |  |
| Au2 | 0.844 0.674 0.089 | 1 |  |
| Au3 | 0.340 0.175 0.185 | 1 |  |
| Au4 | 0.341 0.674 0.138 | 1 |  |
| Au5 | 0.850 0.676 0.993 | 1 |  |
| Au6 | 0.851 0.177 0.944 | 1 |  |
| Au7 | 0.847 0.175 0.040 | 1 |  |
| Au8 | 0.840 0.675 0.185 | 1 |  |
| Au9 | 0.344 0.174 0.089 | 1 |  |
| Au10 | 0.841 0.174 0.135 | 1 |  |
| Au11 | 0.350 0.176 0.993 | 1 |  |
| Au12 | 0.351 0.677 0.945 | 1 |  |

No interstitial was tried. Every vacancy and antisite was first relaxed, shaken and neutral, in the potential PET-MAD, with the far atoms held, and the lowest site of each kind went on to DFT. The table gives the energy that it returned for each, in eV, with a star where the relaxation hadn't ended. The perfect supercell's was −574.111.

| Defect | Sites | Chosen |
|---|---|---|
| Ge vacancy | Ge1 −566.603; Ge2 −566.174; Ge3 −566.016; Ge4 −566.155 | Ge1 |
| Ge-on-Rh antisite | Rh1 −573.018; Rh2 −572.531; Rh3 −573.116; Rh4 −572.927; Rh5 −572.298; Rh6 −572.975; Rh7 −572.969; Rh8 −573.123; Rh9 −572.697; Rh10 −572.969; Rh11 −572.944; Rh12 −572.911; Rh13 −572.964; Rh14 −572.964; Rh15 −572.975; Rh16 −572.205; Rh17 −573.024; Rh18 −571.443; Rh19 −572.280; Rh20 −573.187; Rh21 −572.924*; Rh22 −572.935; Rh23 −572.969; Rh24 −573.180; Rh25 −572.682; Rh26 −572.969; Rh27 −572.967; Rh28 −572.911; Rh29 −572.965; Rh30 −572.965; Rh31 −572.503; Rh32 −572.974 | Rh20 |
| Ge-on-Au antisite | Au1 −574.855; Au2 −574.870; Au3 −575.904; Au4 −574.876; Au5 −574.885; Au6 −576.059; Au7 −574.861; Au8 −575.894; Au9 −574.875; Au10 −574.969; Au11 −574.884; Au12 −575.762 | Au6 |
| Rh vacancy | Rh1 −565.945; Rh2 −566.393; Rh3 −565.441; Rh4 −566.438; Rh5 −566.342; Rh6 −565.321; Rh7 −565.343; Rh8 −565.334; Rh9 −566.622; Rh10 −565.343; Rh11 −565.350; Rh12 −565.835; Rh13 −565.342; Rh14 −565.313; Rh15 −565.312; Rh16 −566.323; Rh17 −565.949; Rh18 −566.426; Rh19 −566.387; Rh20 −565.406; Rh21 −566.428; Rh22 −565.352; Rh23 −565.343; Rh24 −565.539; Rh25 −566.622; Rh26 −565.343; Rh27 −565.322; Rh28 −565.837; Rh29 −565.339; Rh30 −565.315; Rh31 −566.181; Rh32 −565.311 | Rh9 |
| Rh-on-Ge antisite | Ge1 −574.662; Ge2 −574.484; Ge3 −574.884; Ge4 −574.681 | Ge3 |
| Rh-on-Au antisite | Au1 −576.877; Au2 −576.884; Au3 −577.296*; Au4 −576.892; Au5 −576.806; Au6 −577.117; Au7 −576.899; Au8 −577.416*; Au9 −576.884; Au10 −576.773; Au11 −576.806; Au12 −577.036 | Au8 |
| Au vacancy | Au1 −570.322; Au2 −570.324; Au3 −570.197; Au4 −570.158; Au5 −570.176; Au6 −569.720; Au7 −570.293; Au8 −570.193; Au9 −570.326; Au10 −570.349; Au11 −570.176; Au12 −569.605 | Au10 |
| Au-on-Ge antisite | Ge1 −571.505; Ge2 −571.073; Ge3 −571.090; Ge4 −571.187 | Ge1 |
| Au-on-Rh antisite | Rh1 −570.367; Rh2 −570.124; Rh3 −570.629; Rh4 −570.573; Rh5 −570.061; Rh6 −570.512; Rh7 −570.516; Rh8 −570.543; Rh9 −570.630; Rh10 −570.516; Rh11 −570.533; Rh12 −570.396; Rh13 −570.511; Rh14 −570.484; Rh15 −570.486; Rh16 −570.083; Rh17 −570.367; Rh18 −570.527; Rh19 −570.120; Rh20 −570.574; Rh21 −570.588; Rh22 −570.531; Rh23 −570.516; Rh24 −570.661; Rh25 −570.630; Rh26 −570.516; Rh27 −570.512; Rh28 −570.399; Rh29 −570.510; Rh30 −570.485; Rh31 −570.029; Rh32 −570.486 | Rh24 |

Together these 144 relaxations took 4 min of wall time on 60 CPU cores.

## The defects, one by one

Each energy's error bar adds these in quadrature, in this order: its change with the second sampling of k, and the energy that the optimiser still expected to gain, or that of the last three steps where a large force was left. The sum goes up to the next 0.01 eV, unless it's within 0.003 eV of the one below, and is never under 0.01 eV. In VASP's lines F is the free energy and E0 the energy without smearing, which is the one used, and the count of steps starts again whenever the program did.

### The Ge vacancy, on site Ge1

#### Charge 0

VASP printed this energy after each step of the relaxation, in eV, and then these last iterations.

```
   1 F= -.28431951E+04 E0= -.28429591E+04  d E =-.472064E+00
   1 F= -.28432547E+04 E0= -.28430192E+04  d E =-.470935E+00
   1 F= -.28432706E+04 E0= -.28430354E+04  d E =-.470374E+00
   1 F= -.28432754E+04 E0= -.28430403E+04  d E =-.470123E+00
   1 F= -.28432773E+04 E0= -.28430424E+04  d E =-.469980E+00

       N       E                     dE             d eps       ncg     rms          rms(c)
...
DAV:  24    -0.284328824572E+04   -0.75106E-02   -0.27513E-02 12296   0.330E-01    0.112E+00
DAV:  25    -0.284328242454E+04    0.58212E-02   -0.14521E-02 11680   0.258E-01    0.828E-01
DAV:  26    -0.284327893045E+04    0.34941E-02   -0.14254E-02 12048   0.263E-01    0.426E-01
DAV:  27    -0.284327781445E+04    0.11160E-02   -0.74867E-03 11896   0.168E-01    0.220E-01
DAV:  28    -0.284327748798E+04    0.32647E-03   -0.13345E-03 10648   0.921E-02    0.123E-01
DAV:  29    -0.284327734319E+04    0.14479E-03   -0.65592E-04  8080   0.559E-02
   1 F= -.28432773E+04 E0= -.28430424E+04  d E =-.469980E+00

  free  energy   TOTEN  =     -2843.27734319 eV
  energy  without entropy=    -2842.80736362  energy(sigma->0) =    -2843.04235341
```

It started from PET-MAD's structure, slightly shaken. In 5 steps F fell by 0.08 eV, E0 ended at −2843.0424 eV, and the largest force ended at 0.029 eV/Å. The relaxation and the second sampling of k took 441 min of wall time on 16 CPU cores.

Its atoms are Ge 1 to 7, Rh 8 to 71 and Au 72 to 95. These are the relaxed atoms nearest to the defect, and any others that moved far.

| Atom | From the defect (Å) | Offset x, y, z (Å) | Moved (Å) |
|---|---|---|---|
| Rh43 | 2.50 | 1.88 0.00 1.64 | 0.06 |
| Rh11 | 2.50 | −1.91 0.00 1.61 | 0.07 |
| Rh28 | 2.50 | −0.01 1.92 1.61 | 0.08 |
| Rh60 | 2.53 | −0.01 −1.92 1.64 | 0.04 |
| Rh25 | 2.69 | 1.88 −1.90 −0.25 | 0.10 |
| Rh57 | 2.72 | 1.93 1.90 −0.25 | 0.09 |
| Au79 | 2.95 | −0.02 1.89 −2.27 | 0.15 |
| Au86 | 2.98 | 1.90 0.00 −2.29 | 0.13 |
| Au74 | 2.98 | −1.94 −0.01 −2.27 | 0.15 |
| Au91 | 2.99 | −0.02 −1.90 −2.30 | 0.13 |
| Ge1 | 3.40 | −0.02 0.01 3.40 | 0.09 |
| Ge4 | 3.83 | 3.83 0.01 −0.06 | 0.06 |
| Rh55 | 4.43 | 1.90 1.93 3.50 | 0.05 |
| Rh23 | 4.43 | −1.93 1.92 3.50 | 0.04 |

E_defect − E_perfect = −2843.0424 − (−2859.2148) = 16.172 eV.

With the second sampling of k the same atoms gave this.

```
   1 F= -.28438323E+04 E0= -.28436059E+04  d E =-.452807E+00
```

There the difference is −2843.6059 − (−2859.7572) = 16.151 eV, which is the one used, as that mesh is denser. The error bar is √(0.021² + 0.001²), which is rounded to 0.02 eV.

Against the pure elements, E_f = 16.151 + (−13.784) = 2.37 ± 0.02 eV. It becomes 2.37 + (−1.36) = 1.01 eV when fixed by the rival phases.

### The Ge-on-Rh antisite, on site Rh20

#### Charge 0

VASP printed this energy after each step of the relaxation, in eV, and then these last iterations.

```
   1 F= -.28503754E+04 E0= -.28501631E+04  d E =-.424640E+00
   1 F= -.28504386E+04 E0= -.28502275E+04  d E =-.285044E+04
   2 F= -.28504330E+04 E0= -.28502240E+04  d E =-.285043E+04
   3 F= -.28504334E+04 E0= -.28502246E+04  d E =-.285043E+04
   4 F= -.28504379E+04 E0= -.28502290E+04  d E =-.285044E+04
   5 F= -.28504404E+04 E0= -.28502322E+04  d E =-.285044E+04
   6 F= -.28502832E+04 E0= -.28500794E+04  d E =-.285028E+04
   7 F= -.28504389E+04 E0= -.28502312E+04  d E =-.285044E+04
   8 F= -.28504237E+04 E0= -.28502169E+04  d E =-.285042E+04
   9 F= -.28504397E+04 E0= -.28502323E+04  d E =-.285044E+04
  10 F= -.28504167E+04 E0= -.28502079E+04  d E =-.285042E+04
  11 F= -.28504400E+04 E0= -.28502323E+04  d E =-.285044E+04
  12 F= -.28504268E+04 E0= -.28502180E+04  d E =-.285043E+04
   1 F= -.28504273E+04 E0= -.28502183E+04  d E =-.418018E+00

       N       E                     dE             d eps       ncg     rms          rms(c)
...
DAV:  10    -0.285043159084E+04   -0.24475E-02   -0.10920E-02 12864   0.296E-01    0.999E-01
DAV:  11    -0.285042833040E+04    0.32604E-02   -0.61728E-03 12392   0.217E-01    0.646E-01
DAV:  12    -0.285043191665E+04   -0.35862E-02   -0.16265E-02 13352   0.322E-01    0.782E-01
DAV:  13    -0.285042836323E+04    0.35534E-02   -0.15278E-02 13520   0.331E-01    0.471E-01
DAV:  14    -0.285042747046E+04    0.89277E-03   -0.49536E-03 13056   0.183E-01    0.296E-01
DAV:  15    -0.285042728913E+04    0.18133E-03   -0.14538E-03 10664   0.958E-02
   1 F= -.28504273E+04 E0= -.28502183E+04  d E =-.418018E+00

  free  energy   TOTEN  =     -2850.42728913 eV
  energy  without entropy=    -2850.00927106  energy(sigma->0) =    -2850.21828010
```

It started from PET-MAD's structure, slightly shaken. In 14 steps F fell by 0.05 eV, E0 ended at −2850.2183 eV, and the largest force ended at 0.091 eV/Å. The relaxation took 450 min of wall time on 16 CPU cores.

Its atoms are Ge 1 to 9, Rh 10 to 72 and Au 73 to 96. These are the relaxed atoms nearest to the defect, and any others that moved far.

| Atom | From the defect (Å) | Offset x, y, z (Å) | Moved (Å) |
|---|---|---|---|
| Ge5 (the defect's) | 0.00 | 0.00 0.00 0.00 | 0.08 |
| Rh26 | 2.66 | 1.91 −0.02 −1.85 | 0.03 |
| Rh41 | 2.67 | −0.01 1.91 −1.86 | 0.03 |
| Rh57 | 2.67 | −1.92 −0.02 −1.85 | 0.03 |
| Rh10 | 2.68 | 0.00 −1.95 −1.85 | 0.03 |
| Rh72 | 2.70 | −1.92 −0.01 1.91 | 0.02 |
| Rh40 | 2.71 | 1.93 −0.01 1.90 | 0.02 |
| Rh55 | 2.71 | 0.00 1.92 1.91 | 0.02 |
| Rh43 | 2.71 | 1.92 1.91 0.04 | 0.02 |
| Rh12 | 2.71 | −1.92 1.91 0.03 | 0.03 |
| Rh24 | 2.71 | 0.00 −1.93 1.91 | 0.02 |
| Ge4 | 3.65 | 0.00 −0.02 −3.65 | 0.03 |
| Rh30 | 3.76 | 0.00 0.00 3.76 | 0.04 |
| Rh60 | 3.83 | 0.00 3.83 0.07 | 0.02 |

E_defect − E_perfect = −2850.2183 − (−2859.2148) = 8.997 eV.

The error bar lacks the part for the sampling of k, which wasn't measured. The error bar is √(0.000² + 0.019²), which is rounded to 0.02 eV.

Against the pure elements, E_f = 8.997 − (−13.784) + (−23.989) = −1.21 ± 0.02 eV. It becomes −1.21 − (−1.36) + (0.07) = 0.22 eV when fixed by the rival phases.

### The Ge-on-Au antisite, on site Au6

#### Charge 0

VASP printed this energy after each step of the relaxation, in eV, and then these last iterations.

```
   1 F= -.28234531E+04 E0= -.28232153E+04  d E =-.475508E+00
   1 F= -.28235305E+04 E0= -.28232937E+04  d E =-.473511E+00
   1 F= -.28235593E+04 E0= -.28233234E+04  d E =-.471798E+00
   1 F= -.28235643E+04 E0= -.28233289E+04  d E =-.470817E+00
   1 F= -.28235658E+04 E0= -.28233306E+04  d E =-.470506E+00

       N       E                     dE             d eps       ncg     rms          rms(c)
...
DAV:  12    -0.282357074110E+04   -0.11895E-02   -0.50993E-02 12880   0.530E-01    0.737E-01
DAV:  13    -0.282356599249E+04    0.47486E-02   -0.18260E-02 12680   0.349E-01    0.237E-01
DAV:  14    -0.282356622107E+04   -0.22858E-03   -0.54876E-03 12928   0.174E-01    0.238E-01
DAV:  15    -0.282356616946E+04    0.51610E-04   -0.29265E-03 11072   0.137E-01    0.211E-01
DAV:  16    -0.282356594932E+04    0.22014E-03   -0.16337E-03  9320   0.109E-01    0.148E-01
DAV:  17    -0.282356583277E+04    0.11654E-03   -0.56548E-04  6728   0.644E-02
   1 F= -.28235658E+04 E0= -.28233306E+04  d E =-.470506E+00

  free  energy   TOTEN  =     -2823.56583277 eV
  energy  without entropy=    -2823.09532713  energy(sigma->0) =    -2823.33057995
```

It started from PET-MAD's structure, slightly shaken. In 5 steps F fell by 0.11 eV, E0 ended at −2823.3306 eV, and the largest force ended at 0.034 eV/Å. The relaxation and the second sampling of k took 392 min of wall time on 16 CPU cores.

Its atoms are Ge 1 to 9, Rh 10 to 73 and Au 74 to 96. These are the relaxed atoms nearest to the defect, and any others that moved far.

| Atom | From the defect (Å) | Offset x, y, z (Å) | Moved (Å) |
|---|---|---|---|
| Ge5 (the defect's) | 0.00 | 0.00 0.00 0.00 | 0.44 |
| Rh18 | 2.52 | −1.92 0.01 −1.64 | 0.03 |
| Rh66 | 2.52 | 0.00 −1.92 −1.64 | 0.02 |
| Rh50 | 2.52 | 1.92 0.00 −1.64 | 0.02 |
| Rh34 | 2.53 | 0.00 1.93 −1.64 | 0.02 |
| Au84 | 2.76 | 1.92 −1.92 0.48 | 0.03 |
| Au96 | 2.76 | −1.92 −1.92 0.48 | 0.04 |
| Au78 | 3.32 | −0.01 1.90 2.72 | 0.04 |
| Au95 | 3.33 | 1.91 −0.02 2.73 | 0.04 |
| Au89 | 3.34 | −0.01 −1.93 2.73 | 0.04 |
| Au83 | 3.35 | −1.94 −0.01 2.73 | 0.04 |
| Ge3 | 3.44 | 0.00 0.01 −3.44 | 0.03 |
| Au90 | 3.87 | 3.84 0.00 0.47 | 0.04 |
| Rh72 | 4.39 | −1.92 −1.92 −3.44 | 0.01 |

E_defect − E_perfect = −2823.3306 − (−2859.2148) = 35.884 eV.

With the second sampling of k the same atoms gave this.

```
   1 F= -.28240937E+04 E0= -.28238769E+04  d E =-.433524E+00
```

There the difference is −2823.8769 − (−2859.7572) = 35.880 eV, which is the one used, as that mesh is denser. The error bar is √(0.004² + 0.000²), which is rounded to 0.01 eV.

Against the pure elements, E_f = 35.880 − (−13.784) + (−50.386) = −0.72 ± 0.01 eV. It becomes −0.72 − (−1.36) + (0.07) = 0.70 eV when fixed by the rival phases.

### The Rh vacancy, on site Rh9

#### Charge 0

VASP printed this energy after each step of the relaxation, in eV, and then these last iterations.

```
   1 F= -.28346786E+04 E0= -.28344489E+04  d E =-.459503E+00
   1 F= -.28347786E+04 E0= -.28345508E+04  d E =-.455678E+00
   1 F= -.28348237E+04 E0= -.28345985E+04  d E =-.450388E+00
   1 F= -.28348351E+04 E0= -.28346107E+04  d E =-.448616E+00

       N       E                     dE             d eps       ncg     rms          rms(c)
...
DAV:  23    -0.283484286246E+04   -0.27474E-02   -0.12063E-01 12328   0.615E-01    0.122E+00
DAV:  24    -0.283484354286E+04   -0.68040E-03   -0.15166E-02 12136   0.245E-01    0.104E+00
DAV:  25    -0.283484028036E+04    0.32625E-02   -0.14725E-02 11824   0.266E-01    0.837E-01
DAV:  26    -0.283483570035E+04    0.45800E-02   -0.20232E-02 12160   0.328E-01    0.415E-01
DAV:  27    -0.283483510700E+04    0.59335E-03   -0.96445E-03 11912   0.192E-01    0.156E-01
DAV:  28    -0.283483505748E+04    0.49523E-04   -0.77252E-04  8008   0.624E-02
   1 F= -.28348351E+04 E0= -.28346107E+04  d E =-.448616E+00

  free  energy   TOTEN  =     -2834.83505748 eV
  energy  without entropy=    -2834.38644160  energy(sigma->0) =    -2834.61074954
```

It started from PET-MAD's structure, slightly shaken. In 4 steps F fell by 0.16 eV, E0 ended at −2834.6107 eV, and the largest force ended at 0.204 eV/Å. The relaxation took 450 min of wall time on 16 CPU cores.

Its atoms are Ge 1 to 8, Rh 9 to 71 and Au 72 to 95. These are the relaxed atoms nearest to the defect, and any others that moved far.

| Atom | From the defect (Å) | Offset x, y, z (Å) | Moved (Å) |
|---|---|---|---|
| Rh70 | 2.38 | 0.02 −1.67 −1.69 | 0.27 |
| Rh38 | 2.38 | 0.01 1.67 −1.70 | 0.28 |
| Ge7 | 2.56 | −1.89 0.00 −1.73 | 0.04 |
| Ge3 | 2.58 | 1.92 0.00 −1.73 | 0.04 |
| Rh64 | 2.70 | −1.90 1.92 −0.02 | 0.02 |
| Rh32 | 2.71 | −1.91 −1.93 −0.01 | 0.01 |
| Au89 | 2.76 | −1.91 0.00 2.00 | 0.10 |
| Au83 | 2.77 | 0.01 1.91 2.00 | 0.11 |
| Au95 | 2.77 | 0.02 −1.92 2.00 | 0.11 |
| Au77 | 2.78 | 1.93 0.00 2.00 | 0.10 |
| Rh19 | 3.73 | 0.01 0.00 −3.73 | 0.09 |
| Rh48 | 3.83 | −3.82 −0.01 −0.17 | 0.17 |
| Au82 | 4.26 | 0.01 −0.01 4.26 | 0.11 |
| Rh67 | 4.50 | −1.91 1.92 −3.59 | 0.05 |

E_defect − E_perfect = −2834.6107 − (−2859.2148) = 24.604 eV.

The error bar lacks the part for the sampling of k, which wasn't measured. The error bar is √(0.000² + 0.156²), which is rounded to 0.16 eV.

Against the pure elements, E_f = 24.604 + (−23.989) = 0.62 ± 0.16 eV. It becomes 0.62 + (0.07) = 0.68 eV when fixed by the rival phases.

### The Rh-on-Ge antisite, on site Ge3

#### Charge 0

VASP printed this energy after each step of the relaxation, in eV, and then these last iterations.

```
   1 F= -.28686068E+04 E0= -.28683628E+04  d E =-.487928E+00
   1 F= -.28686619E+04 E0= -.28684199E+04  d E =-.286866E+04
   2 F= -.28686727E+04 E0= -.28684313E+04  d E =-.286867E+04
   3 F= -.28686748E+04 E0= -.28684334E+04  d E =-.286867E+04
   4 F= -.28682144E+04 E0= -.28679720E+04  d E =-.286821E+04
   5 F= -.28686691E+04 E0= -.28684279E+04  d E =-.286867E+04
   6 F= -.28686655E+04 E0= -.28684243E+04  d E =-.286867E+04
   7 F= -.28686711E+04 E0= -.28684298E+04  d E =-.286867E+04
   8 F= -.28682431E+04 E0= -.28680006E+04  d E =-.286824E+04
   9 F= -.28686691E+04 E0= -.28684278E+04  d E =-.286867E+04
  10 F= -.28686299E+04 E0= -.28683891E+04  d E =-.286863E+04
  11 F= -.28686685E+04 E0= -.28684274E+04  d E =-.286867E+04
  12 F= -.28686559E+04 E0= -.28684152E+04  d E =-.286866E+04
   1 F= -.28686563E+04 E0= -.28684159E+04  d E =-.480749E+00
   1 F= -.28686748E+04 E0= -.28684333E+04  d E =-.483033E+00

       N       E                     dE             d eps       ncg     rms          rms(c)
...
DAV:  25    -0.286868360533E+04    0.80136E-03   -0.72052E-03 12664   0.204E-01    0.101E+00
DAV:  26    -0.286867768336E+04    0.59220E-02   -0.17546E-02 11400   0.287E-01    0.603E-01
DAV:  27    -0.286867520246E+04    0.24809E-02   -0.17798E-02 12360   0.249E-01    0.261E-01
DAV:  28    -0.286867516701E+04    0.35444E-04   -0.22224E-03 11840   0.105E-01    0.213E-01
DAV:  29    -0.286867490525E+04    0.26176E-03   -0.69070E-04  7568   0.641E-02    0.146E-01
DAV:  30    -0.286867480176E+04    0.10349E-03   -0.73378E-04  8432   0.491E-02
   1 F= -.28686748E+04 E0= -.28684333E+04  d E =-.483033E+00

  free  energy   TOTEN  =     -2868.67480176 eV
  energy  without entropy=    -2868.19176839  energy(sigma->0) =    -2868.43328508
```

It started from PET-MAD's structure, slightly shaken. In 15 steps F fell by 0.07 eV, E0 ended at −2868.4333 eV, and the largest force ended at 0.042 eV/Å. The relaxation took 450 min of wall time on 16 CPU cores.

Its atoms are Ge 1 to 7, Rh 8 to 72 and Au 73 to 96. These are the relaxed atoms nearest to the defect, and any others that moved far.

| Atom | From the defect (Å) | Offset x, y, z (Å) | Moved (Å) |
|---|---|---|---|
| Rh8 (the defect's) | 0.00 | 0.00 0.00 0.00 | 0.01 |
| Rh49 | 2.63 | 1.94 0.00 1.78 | 0.03 |
| Rh65 | 2.63 | 0.00 −1.94 1.78 | 0.02 |
| Rh17 | 2.63 | −1.94 0.00 1.78 | 0.02 |
| Rh33 | 2.63 | 0.00 1.94 1.78 | 0.02 |
| Rh68 | 2.70 | 0.00 −1.93 −1.89 | 0.03 |
| Rh52 | 2.70 | 1.93 0.00 −1.89 | 0.02 |
| Rh20 | 2.70 | −1.93 0.00 −1.89 | 0.03 |
| Rh36 | 2.70 | 0.00 1.93 −1.89 | 0.03 |
| Rh39 | 2.72 | −1.92 1.92 −0.01 | 0.02 |
| Rh71 | 2.72 | −1.93 −1.92 −0.02 | 0.01 |
| Rh16 | 3.78 | 0.00 0.00 −3.78 | 0.04 |
| Ge6 | 3.84 | −3.84 0.00 −0.01 | 0.02 |
| Au78 | 3.88 | 0.00 0.00 3.88 | 0.03 |

E_defect − E_perfect = −2868.4333 − (−2859.2148) = −9.218 eV.

The error bar lacks the part for the sampling of k, which wasn't measured. The error bar is √(0.000² + 0.001²), which is rounded to 0.01 eV.

Against the pure elements, E_f = −9.218 + (−13.784) − (−23.989) = 0.99 ± 0.01 eV. It becomes 0.99 + (−1.36) − (0.07) = −0.44 eV when fixed by the rival phases.

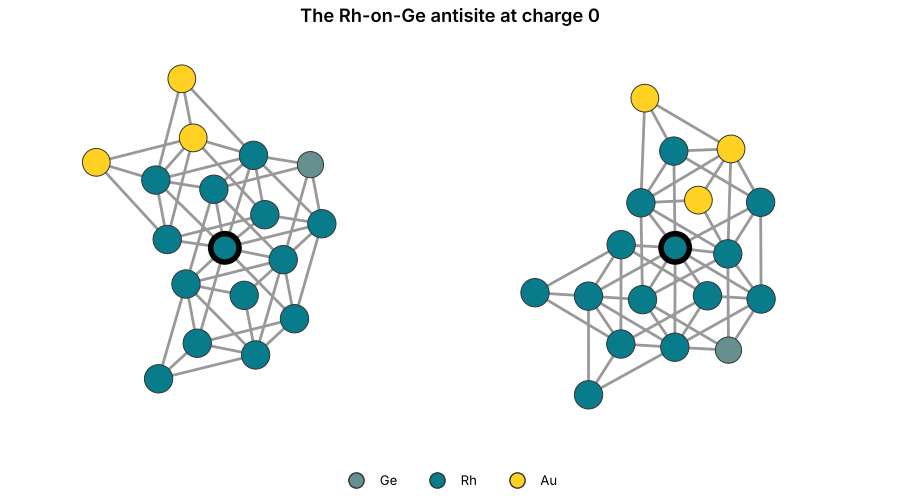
The relaxed atoms within 4.8 Å of the Rh-on-Ge antisite at charge 0, in two views. The defect's own atom has a thick black ring. No atom here has moved over 0.1 Å.

### The Rh-on-Au antisite, on site Au8

#### Charge 0

VASP printed this energy after each step of the relaxation, in eV, and then these last iterations.

```
   1 F= -.28332017E+04 E0= -.28329647E+04  d E =-.473910E+00
   1 F= -.28332724E+04 E0= -.28330362E+04  d E =-.283327E+04
   2 F= -.28332956E+04 E0= -.28330608E+04  d E =-.283330E+04
   3 F= -.28333001E+04 E0= -.28330656E+04  d E =-.283330E+04
   4 F= -.28330874E+04 E0= -.28328563E+04  d E =-.283309E+04
   5 F= -.28332995E+04 E0= -.28330670E+04  d E =-.283330E+04
   6 F= -.28333051E+04 E0= -.28330732E+04  d E =-.283331E+04
   7 F= -.28333113E+04 E0= -.28330796E+04  d E =-.283331E+04
   8 F= -.28331640E+04 E0= -.28329324E+04  d E =-.283316E+04
   9 F= -.28333160E+04 E0= -.28330847E+04  d E =-.283332E+04
  10 F= -.28333047E+04 E0= -.28330736E+04  d E =-.283330E+04
  11 F= -.28333217E+04 E0= -.28330909E+04  d E =-.283332E+04
  12 F= -.28330815E+04 E0= -.28328536E+04  d E =-.283308E+04
  13 F= -.28333260E+04 E0= -.28330972E+04  d E =-.283333E+04
  14 F= -.28333300E+04 E0= -.28331010E+04  d E =-.283333E+04
  15 F= -.28333359E+04 E0= -.28331063E+04  d E =-.283334E+04
  16 F= -.28332450E+04 E0= -.28330127E+04  d E =-.283325E+04
  17 F= -.28333324E+04 E0= -.28331017E+04  d E =-.283333E+04
  18 F= -.28332927E+04 E0= -.28330624E+04  d E =-.283329E+04
  19 F= -.28333330E+04 E0= -.28331031E+04  d E =-.283333E+04
  20 F= -.28333373E+04 E0= -.28331088E+04  d E =-.283334E+04
  21 F= -.28333318E+04 E0= -.28331041E+04  d E =-.283333E+04
  22 F= -.28333386E+04 E0= -.28331095E+04  d E =-.283334E+04
   1 F= -.28333387E+04 E0= -.28331094E+04  d E =-.458580E+00

       N       E                     dE             d eps       ncg     rms          rms(c)
...
DAV:  16    -0.283334387385E+04    0.17751E-02   -0.65587E-03 12992   0.203E-01    0.838E-01
DAV:  17    -0.283334282405E+04    0.10498E-02   -0.76701E-03 13120   0.224E-01    0.786E-01
DAV:  18    -0.283333916718E+04    0.36569E-02   -0.60638E-03 12016   0.221E-01    0.328E-01
DAV:  19    -0.283333900198E+04    0.16520E-03   -0.30595E-03 12008   0.138E-01    0.266E-01
DAV:  20    -0.283333873397E+04    0.26800E-03   -0.92676E-04  7848   0.796E-02    0.161E-01
DAV:  21    -0.283333870844E+04    0.25533E-04   -0.43032E-04  6536   0.617E-02
   1 F= -.28333387E+04 E0= -.28331094E+04  d E =-.458580E+00

  free  energy   TOTEN  =     -2833.33870844 eV
  energy  without entropy=    -2832.88012883  energy(sigma->0) =    -2833.10941864
```

It started from PET-MAD's structure, slightly shaken. In 24 steps F fell by 0.14 eV, E0 ended at −2833.1094 eV, and the largest force ended at 0.040 eV/Å. The relaxation took 450 min of wall time on 16 CPU cores.

Its atoms are Ge 1 to 8, Rh 9 to 73 and Au 74 to 96. These are the relaxed atoms nearest to the defect, and any others that moved far.

| Atom | From the defect (Å) | Offset x, y, z (Å) | Moved (Å) |
|---|---|---|---|
| Rh41 (the defect's) | 0.00 | 0.00 0.00 0.00 | 0.55 |
| Ge1 | 2.40 | 0.00 −1.35 1.99 | 0.25 |
| Au76 | 2.79 | −2.38 −1.44 −0.15 | 0.49 |
| Au87 | 2.79 | 2.38 −1.44 −0.14 | 0.44 |
| Rh26 | 2.79 | −1.96 0.52 1.91 | 0.07 |
| Rh59 | 2.79 | 1.96 0.53 1.91 | 0.02 |
| Au82 | 2.88 | −0.01 −1.36 −2.54 | 0.07 |
| Au92 | 2.89 | 0.00 −2.88 −0.19 | 0.46 |
| Au88 | 3.00 | 1.87 0.55 −2.28 | 0.15 |
| Au77 | 3.01 | −1.89 0.56 −2.28 | 0.14 |
| Ge5 | 3.15 | 0.01 2.44 1.99 | 0.24 |
| Au94 | 3.62 | −0.01 2.52 −2.59 | 0.13 |
| Rh29 | 3.97 | 0.00 0.94 3.86 | 0.41 |
| Rh12 | 4.39 | −1.48 −1.41 3.89 | 0.41 |
| Rh45 | 4.39 | 1.49 −1.41 3.88 | 0.46 |
| Rh62 | 5.44 | 0.00 −3.78 3.91 | 0.47 |

E_defect − E_perfect = −2833.1094 − (−2859.2148) = 26.105 eV.

The error bar lacks the part for the sampling of k, which wasn't measured. The error bar is √(0.000² + 0.006²), which is rounded to 0.01 eV.

Against the pure elements, E_f = 26.105 − (−23.989) + (−50.386) = −0.29 ± 0.01 eV. It becomes −0.29 − (0.07) + (0.07) = −0.29 eV when fixed by the rival phases.

### The Au vacancy, on site Au10

#### Charge 0

VASP printed this energy after each step of the relaxation, in eV, and then these last iterations.

```
   1 F= -.28089174E+04 E0= -.28086844E+04  d E =-.465963E+00
   1 F= -.28089694E+04 E0= -.28087366E+04  d E =-.280897E+04
   2 F= -.28089846E+04 E0= -.28087523E+04  d E =-.280898E+04
   3 F= -.28089879E+04 E0= -.28087560E+04  d E =-.280899E+04
   4 F= -.28087227E+04 E0= -.28084955E+04  d E =-.280872E+04
   5 F= -.28089840E+04 E0= -.28087534E+04  d E =-.280898E+04
   6 F= -.28087875E+04 E0= -.28085621E+04  d E =-.280879E+04
   7 F= -.28089729E+04 E0= -.28087433E+04  d E =-.280897E+04
   8 F= -.28089838E+04 E0= -.28087537E+04  d E =-.280898E+04
   9 F= -.28090096E+04 E0= -.28087788E+04  d E =-.280901E+04
  10 F= -.28088537E+04 E0= -.28086207E+04  d E =-.280885E+04
  11 F= -.28090480E+04 E0= -.28088168E+04  d E =-.280905E+04
  12 F= -.28091031E+04 E0= -.28088733E+04  d E =-.280910E+04
  13 F= -.28091517E+04 E0= -.28089218E+04  d E =-.280915E+04
  14 F= -.28091787E+04 E0= -.28089485E+04  d E =-.280918E+04
  15 F= -.28092939E+04 E0= -.28090642E+04  d E =-.280929E+04
  16 F= -.28091583E+04 E0= -.28089280E+04  d E =-.280916E+04
  17 F= -.28093061E+04 E0= -.28090763E+04  d E =-.280931E+04
  18 F= -.28093376E+04 E0= -.28091077E+04  d E =-.280934E+04
  19 F= -.28091528E+04 E0= -.28089220E+04  d E =-.280915E+04
  20 F= -.28093846E+04 E0= -.28091551E+04  d E =-.280938E+04
  21 F= -.28093566E+04 E0= -.28091269E+04  d E =-.280936E+04
  22 F= -.28094098E+04 E0= -.28091793E+04  d E =-.280941E+04
  23 F= -.28093972E+04 E0= -.28091641E+04  d E =-.280940E+04
  24 F= -.28094366E+04 E0= -.28092049E+04  d E =-.280944E+04
  25 F= -.28093195E+04 E0= -.28090916E+04  d E =-.280932E+04
  26 F= -.28094389E+04 E0= -.28092084E+04  d E =-.280944E+04
  27 F= -.28094480E+04 E0= -.28092172E+04  d E =-.280945E+04
  28 F= -.28093165E+04 E0= -.28090819E+04  d E =-.280932E+04
  29 F= -.28094488E+04 E0= -.28092170E+04  d E =-.280945E+04
  30 F= -.28094231E+04 E0= -.28091898E+04  d E =-.280942E+04
  31 F= -.28094510E+04 E0= -.28092185E+04  d E =-.280945E+04
  32 F= -.28094191E+04 E0= -.28091858E+04  d E =-.280942E+04
  33 F= -.28094546E+04 E0= -.28092221E+04  d E =-.280945E+04
  34 F= -.28094458E+04 E0= -.28092136E+04  d E =-.280945E+04
  35 F= -.28094547E+04 E0= -.28092227E+04  d E =-.280945E+04
  36 F= -.28093775E+04 E0= -.28091460E+04  d E =-.280938E+04
   1 F= -.28094549E+04 E0= -.28092229E+04  d E =-.464060E+00

       N       E                     dE             d eps       ncg     rms          rms(c)
...
DAV:  24    -0.280946312687E+04   -0.37441E-02   -0.27859E-02 12336   0.345E-01    0.104E+00
DAV:  25    -0.280945996279E+04    0.31641E-02   -0.13012E-02 12096   0.276E-01    0.794E-01
DAV:  26    -0.280945622395E+04    0.37388E-02   -0.16858E-02 11368   0.287E-01    0.388E-01
DAV:  27    -0.280945537362E+04    0.85034E-03   -0.56271E-03 12576   0.148E-01    0.188E-01
DAV:  28    -0.280945504684E+04    0.32678E-03   -0.10103E-03  8976   0.800E-02    0.122E-01
DAV:  29    -0.280945494372E+04    0.10312E-03   -0.77204E-04  8176   0.557E-02
   1 F= -.28094549E+04 E0= -.28092229E+04  d E =-.464060E+00

  free  energy   TOTEN  =     -2809.45494372 eV
  energy  without entropy=    -2808.99088405  energy(sigma->0) =    -2809.22291389
```

It started from PET-MAD's structure, slightly shaken. In 38 steps F fell by 0.54 eV, E0 ended at −2809.2229 eV, and the largest force ended at 0.049 eV/Å. The relaxation took 450 min of wall time on 16 CPU cores.

Its atoms are Ge 1 to 8, Rh 9 to 72 and Au 73 to 95. These are the relaxed atoms nearest to the defect, and any others that moved far.

| Atom | From the defect (Å) | Offset x, y, z (Å) | Moved (Å) |
|---|---|---|---|
| Au91 | 2.46 | 0.04 −1.49 1.96 | 0.56 |
| Au76 | 2.57 | −1.65 1.97 0.16 | 0.28 |
| Au87 | 2.61 | 1.75 1.94 0.17 | 0.18 |
| Au81 | 2.74 | −1.80 0.14 −2.06 | 0.26 |
| Au85 | 2.74 | 0.09 −1.75 −2.11 | 0.24 |
| Au80 | 2.82 | 0.03 1.38 2.46 | 0.57 |
| Au92 | 2.87 | 1.98 0.15 −2.07 | 0.23 |
| Au74 | 2.97 | 0.08 2.07 −2.13 | 0.21 |
| Au75 | 3.34 | −2.34 −0.06 2.38 | 0.43 |
| Au86 | 3.37 | 2.40 −0.05 2.37 | 0.48 |
| Au93 | 3.59 | 0.07 −3.59 −0.01 | 0.27 |
| Au79 | 4.40 | 0.09 0.11 −4.39 | 0.21 |
| Ge1 | 4.69 | 0.01 0.01 4.69 | 0.07 |
| Rh58 | 4.99 | −1.57 −1.86 4.35 | 0.35 |
| Rh26 | 4.99 | 1.59 −1.85 4.35 | 0.35 |
| Rh29 | 6.40 | 0.00 2.00 6.08 | 0.36 |

E_defect − E_perfect = −2809.2229 − (−2859.2148) = 49.992 eV.

The error bar lacks the part for the sampling of k, which wasn't measured. The error bar is √(0.000² + 0.012²), which is rounded to 0.01 eV.

Against the pure elements, E_f = 49.992 + (−50.386) = −0.39 ± 0.01 eV. It becomes −0.39 + (0.07) = −0.33 eV when fixed by the rival phases.

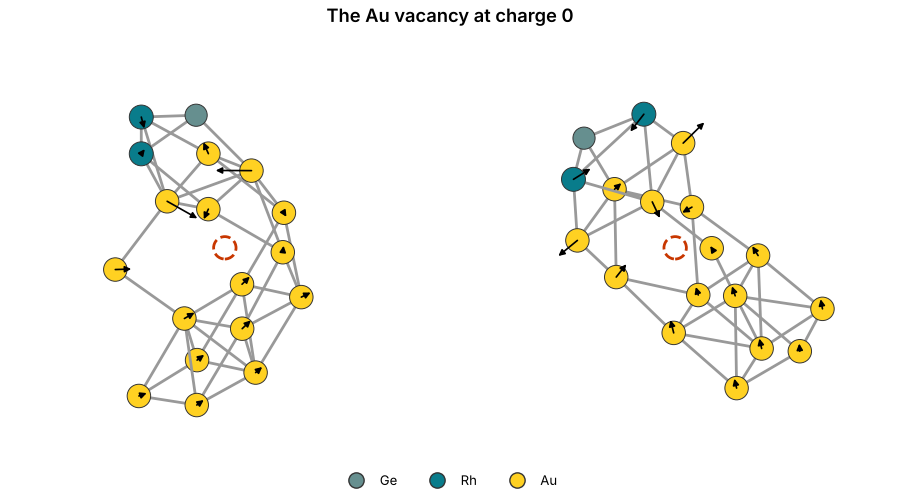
The relaxed atoms within 5.8 Å of the Au vacancy at charge 0, in two views. The dashed ring is the site that was emptied. An arrow starts at an atom's new place and shows the move that brought it there, 2 times enlarged, where that is over 0.1 Å.

### The Au-on-Ge antisite, on site Ge1

#### Charge 0

VASP printed this energy after each step of the relaxation, in eV, and then these last iterations.

```
   1 F= -.28947855E+04 E0= -.28945434E+04  d E =-.484197E+00
   1 F= -.28948348E+04 E0= -.28945934E+04  d E =-.289483E+04
   2 F= -.28948479E+04 E0= -.28946066E+04  d E =-.289485E+04
   3 F= -.28946234E+04 E0= -.28943851E+04  d E =-.289462E+04
   4 F= -.28948494E+04 E0= -.28946089E+04  d E =-.289485E+04
   5 F= -.28948457E+04 E0= -.28946060E+04  d E =-.289485E+04
   6 F= -.28948529E+04 E0= -.28946129E+04  d E =-.289485E+04
   7 F= -.28948080E+04 E0= -.28945669E+04  d E =-.289481E+04
   8 F= -.28948523E+04 E0= -.28946119E+04  d E =-.289485E+04
   9 F= -.28948496E+04 E0= -.28946091E+04  d E =-.289485E+04
  10 F= -.28948082E+04 E0= -.28945674E+04  d E =-.289481E+04
  11 F= -.28948461E+04 E0= -.28946057E+04  d E =-.289485E+04
  12 F= -.28948306E+04 E0= -.28945906E+04  d E =-.289483E+04
   1 F= -.28948311E+04 E0= -.28945915E+04  d E =-.479212E+00
   1 F= -.28948531E+04 E0= -.28946130E+04  d E =-.480091E+00

       N       E                     dE             d eps       ncg     rms          rms(c)
...
DAV:  24    -0.289486095400E+04    0.78355E-03   -0.30404E-02 12656   0.423E-01    0.113E+00
DAV:  25    -0.289485938765E+04    0.15663E-02   -0.18357E-02 12632   0.289E-01    0.810E-01
DAV:  26    -0.289485537722E+04    0.40104E-02   -0.12596E-02 11976   0.259E-01    0.493E-01
DAV:  27    -0.289485364679E+04    0.17304E-02   -0.77971E-03 12496   0.167E-01    0.261E-01
DAV:  28    -0.289485315076E+04    0.49603E-03   -0.25476E-03 12032   0.901E-02    0.152E-01
DAV:  29    -0.289485308632E+04    0.64435E-04   -0.11101E-03 10264   0.784E-02
   1 F= -.28948531E+04 E0= -.28946130E+04  d E =-.480091E+00

  free  energy   TOTEN  =     -2894.85308632 eV
  energy  without entropy=    -2894.37299538  energy(sigma->0) =    -2894.61304085
```

It started from PET-MAD's structure, slightly shaken. In 15 steps F fell by 0.07 eV, E0 ended at −2894.6130 eV, and the largest force ended at 0.069 eV/Å. The relaxation and the second sampling of k took 433 min of wall time on 16 CPU cores.

Its atoms are Ge 1 to 7, Rh 8 to 71 and Au 72 to 96. These are the relaxed atoms nearest to the defect, and any others that moved far.

| Atom | From the defect (Å) | Offset x, y, z (Å) | Moved (Å) |
|---|---|---|---|
| Au72 (the defect's) | 0.00 | 0.00 0.00 0.00 | 0.31 |
| Rh25 | 2.72 | −1.92 1.92 0.06 | 0.09 |
| Rh57 | 2.72 | −1.93 −1.91 0.06 | 0.09 |
| Rh43 | 2.80 | 1.93 0.00 2.02 | 0.03 |
| Rh11 | 2.80 | −1.93 0.00 2.03 | 0.04 |
| Rh60 | 2.80 | 0.00 −1.93 2.02 | 0.03 |
| Rh28 | 2.81 | 0.00 1.94 2.03 | 0.04 |
| Au87 | 2.85 | 1.92 0.00 −2.11 | 0.02 |
| Au75 | 2.86 | −1.93 0.00 −2.11 | 0.02 |
| Au92 | 2.86 | 0.00 −1.94 −2.10 | 0.02 |
| Au80 | 2.86 | 0.00 1.93 −2.11 | 0.04 |
| Ge1 | 3.79 | 0.00 0.00 3.79 | 0.01 |
| Ge4 | 3.85 | −3.84 0.00 0.30 | 0.02 |
| Au82 | 4.42 | 0.00 −0.01 −4.42 | 0.04 |

E_defect − E_perfect = −2894.6130 − (−2859.2148) = −35.398 eV.

With the second sampling of k the same atoms gave this.

```
   1 F= -.28954239E+04 E0= -.28951913E+04  d E =-.465232E+00
```

There the difference is −2895.1913 − (−2859.7572) = −35.434 eV, which is the one used, as that mesh is denser. The error bar is √(0.036² + 0.001²), which is rounded to 0.04 eV.

Against the pure elements, E_f = −35.434 + (−13.784) − (−50.386) = 1.17 ± 0.04 eV. It becomes 1.17 + (−1.36) − (0.07) = −0.26 eV when fixed by the rival phases.

### The Au-on-Rh antisite, on site Rh24

#### Charge 0

VASP printed this energy after each step of the relaxation, in eV, and then these last iterations.

```
   1 F= -.28852265E+04 E0= -.28850006E+04  d E =-.451766E+00
   1 F= -.28853030E+04 E0= -.28850798E+04  d E =-.288530E+04
   2 F= -.28853193E+04 E0= -.28850974E+04  d E =-.288532E+04
   3 F= -.28853201E+04 E0= -.28850990E+04  d E =-.288532E+04
   4 F= -.28853187E+04 E0= -.28850977E+04  d E =-.288532E+04
   5 F= -.28850331E+04 E0= -.28848148E+04  d E =-.288503E+04
   6 F= -.28853055E+04 E0= -.28850843E+04  d E =-.288531E+04
   7 F= -.28852795E+04 E0= -.28850576E+04  d E =-.288528E+04
   8 F= -.28853044E+04 E0= -.28850828E+04  d E =-.288530E+04
   9 F= -.28852906E+04 E0= -.28850691E+04  d E =-.288529E+04
  10 F= -.28853064E+04 E0= -.28850847E+04  d E =-.288531E+04
  11 F= -.28851778E+04 E0= -.28849567E+04  d E =-.288518E+04
  12 F= -.28853138E+04 E0= -.28850919E+04  d E =-.288531E+04
   1 F= -.28853141E+04 E0= -.28850920E+04  d E =-.444128E+00

       N       E                     dE             d eps       ncg     rms          rms(c)
...
DAV:  10    -0.288531629507E+04    0.30112E-02   -0.13267E-02 12832   0.302E-01    0.752E-01
DAV:  11    -0.288531804548E+04   -0.17504E-02   -0.19062E-02 12768   0.342E-01    0.746E-01
DAV:  12    -0.288531471339E+04    0.33321E-02   -0.13269E-02 12648   0.316E-01    0.415E-01
DAV:  13    -0.288531437076E+04    0.34264E-03   -0.53642E-03 12568   0.190E-01    0.246E-01
DAV:  14    -0.288531405707E+04    0.31369E-03   -0.20674E-03 11272   0.121E-01    0.148E-01
DAV:  15    -0.288531410864E+04   -0.51565E-04   -0.76080E-04  7632   0.722E-02
   1 F= -.28853141E+04 E0= -.28850920E+04  d E =-.444128E+00

  free  energy   TOTEN  =     -2885.31410864 eV
  energy  without entropy=    -2884.86998095  energy(sigma->0) =    -2885.09204479
```

It started from PET-MAD's structure, slightly shaken. In 14 steps F fell by 0.09 eV, E0 ended at −2885.0920 eV, and the largest force ended at 0.053 eV/Å. The relaxation and the second sampling of k took 242 min of wall time on 16 CPU cores.

Its atoms are Ge 1 to 8, Rh 9 to 71 and Au 72 to 96. These are the relaxed atoms nearest to the defect, and any others that moved far.

| Atom | From the defect (Å) | Offset x, y, z (Å) | Moved (Å) |
|---|---|---|---|
| Au72 (the defect's) | 0.00 | 0.00 0.00 0.00 | 0.03 |
| Rh16 | 2.72 | 1.92 −1.92 0.00 | 0.04 |
| Rh47 | 2.72 | −1.92 −1.93 0.00 | 0.03 |
| Rh69 | 2.73 | −1.95 0.00 −1.91 | 0.09 |
| Rh22 | 2.73 | 0.01 −1.95 −1.91 | 0.08 |
| Rh51 | 2.73 | 0.00 1.94 1.93 | 0.05 |
| Rh53 | 2.74 | 0.01 1.96 −1.91 | 0.07 |
| Rh37 | 2.74 | 1.96 0.01 −1.91 | 0.06 |
| Rh35 | 2.74 | 1.94 −0.01 1.93 | 0.05 |
| Rh67 | 2.74 | −1.95 −0.01 1.93 | 0.07 |
| Rh20 | 2.75 | 0.00 −1.95 1.93 | 0.07 |
| Rh34 | 3.74 | 0.01 0.01 −3.74 | 0.04 |
| Rh38 | 3.74 | 0.00 −0.01 3.74 | 0.03 |
| Rh63 | 3.84 | −3.84 0.00 0.00 | 0.03 |

E_defect − E_perfect = −2885.0920 − (−2859.2148) = −25.877 eV.

With the second sampling of k the same atoms gave this.

```
   1 F= -.28858342E+04 E0= -.28856189E+04  d E =-.430741E+00
```

There the difference is −2885.6189 − (−2859.7572) = −25.862 eV, which is the one used, as that mesh is denser. The error bar is √(0.016² + 0.009²), which is rounded to 0.02 eV.

Against the pure elements, E_f = −25.862 + (−23.989) − (−50.386) = 0.54 ± 0.02 eV. It becomes 0.54 + (0.07) − (0.07) = 0.54 eV when fixed by the rival phases.

## All the formation energies

| Defect | fixed by the rival phases (eV) | Error bar (eV) |
|---|---|---|
| Ge vacancy | 1.01 | 0.02 |
| Ge-on-Rh antisite | 0.22 | 0.02 |
| Ge-on-Au antisite | 0.70 | 0.01 |
| Rh vacancy | 0.68 | 0.16 |
| Rh-on-Ge antisite | −0.44 | 0.01 |
| Rh-on-Au antisite | −0.29 | 0.01 |
| Au vacancy | −0.33 | 0.01 |
| Au-on-Ge antisite | −0.26 | 0.04 |
| Au-on-Rh antisite | 0.54 | 0.02 |

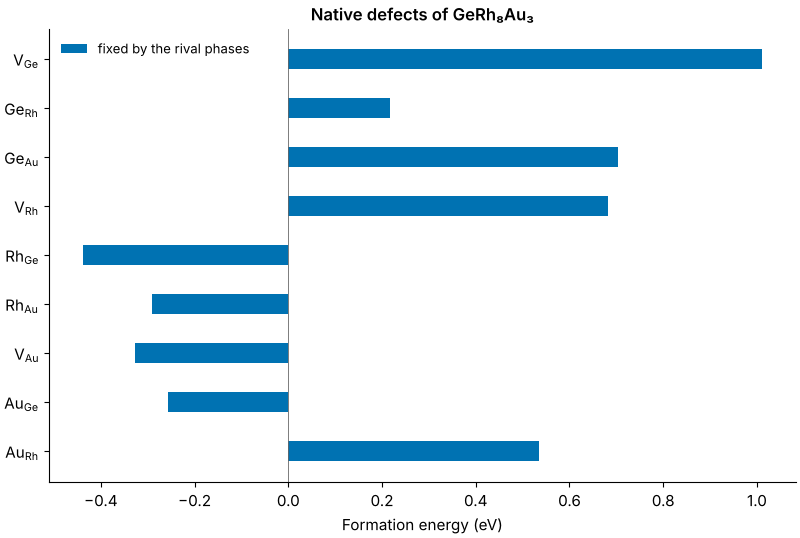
Each defect's formation energy at the chemical potentials that the neighbouring phases fix. V is a vacancy. A pair of elements is an atom of the first on a site of the second.

## Disorder that keeps the composition

A set of defects that keeps the composition has an energy that depends on no chemical potential. Its members are far apart. In its error bar their changes with k add with their signs.

| Set | Defects | Their E_f against the pure elements (eV) | Sum (eV) | For each defect (eV) |
|---|---|---|---|---|
| Ge–Rh exchange | Ge-on-Rh antisite, Rh-on-Ge antisite | (−1.21) + (0.99) | −0.22 ± 0.02 | −0.11 |
| Rh–Au exchange | Rh-on-Au antisite, Au-on-Rh antisite | (−0.29) + (0.54) | 0.24 ± 0.02 | 0.12 |
| Ge–Au exchange | Ge-on-Au antisite, Au-on-Ge antisite | (−0.72) + (1.17) | 0.45 ± 0.04 | 0.22 |
| Schottky set | 3 × Au vacancy, Ge vacancy, 8 × Rh vacancy | 3 × (−0.39) + (2.37) + 8 × (0.62), with 12 atoms returned to the crystal at −0.051 each | 5.50 ± 1.26 | 0.46 |

## Limits

The supercell has 96 atoms, and no larger one was tried. Each kind was calculated on one site, from one start. Clusters and impurities are left out, so the cheapest defect is only that among defects of single atoms. In 1 of the states that count the energy had nearly stopped falling, but a force of over 0.1 eV/Å was left. The error bars cover the k-points, and the unfinished relaxation, and leave out the cell's size, the functional and any lower minimum that no start found.
